# The vibrations of Sn5PbCO4

The nominal charges in Sn5PbCO4 are Sn +2, Pb +2, C -4 and O -2. These are the harmonic vibrations of its low states, in a learned interatomic potential.

## S1, at 0.0 meV/atom

Harmonic phonons, in a supercell of 88 atoms: the mean frequency is 9.13 THz and the highest 49.64 THz.
This small supercell only interpolates most wave vectors, so imaginary modes in it are weak evidence of instability. They came out at q = (0.5, 0, 0), 0.76i THz (its cell is too large to follow); q = (0.5, 0, 0.5), 0.75i THz (its cell is too large to follow).
On the mesh, 0.2% of the modes came out below 0.3i THz. Imaginary modes count as real in what follows.
The zero-point energy is 56.7 meV/atom. The vibrational free energy is -9.6 meV/atom at 300 K and -323.5 at 900 K, with entropies of 4.37 and 7.32 k per atom.

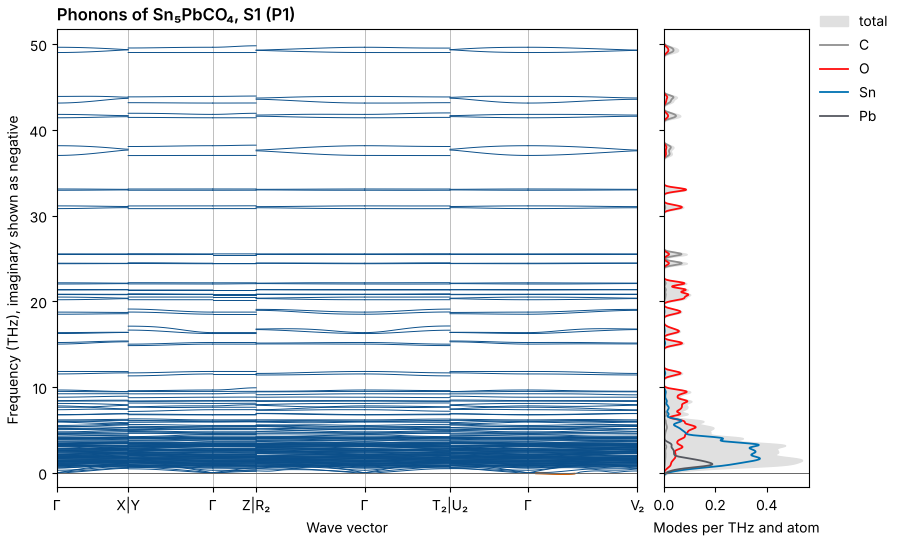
The phonon dispersion of S1, the lowest state, and its density of states by element, from finite displacements in a supercell of 704 atoms in the learned potential, with no splitting of longitudinal and transverse optical modes at Γ. A branch dips to 0.14i THz, but only where it is interpolated: at the wave vectors that the supercell holds, none is imaginary. The search's smaller supercell had given 0.76i THz at q = (0.5, 0, 0), which this one doesn't bear out. The top tenth of the frequency range, which ends near 49.8 THz, is 68% C and 32% O by kinetic energy, and the lowest 15% of the modes are 57% Sn and 36% Pb.

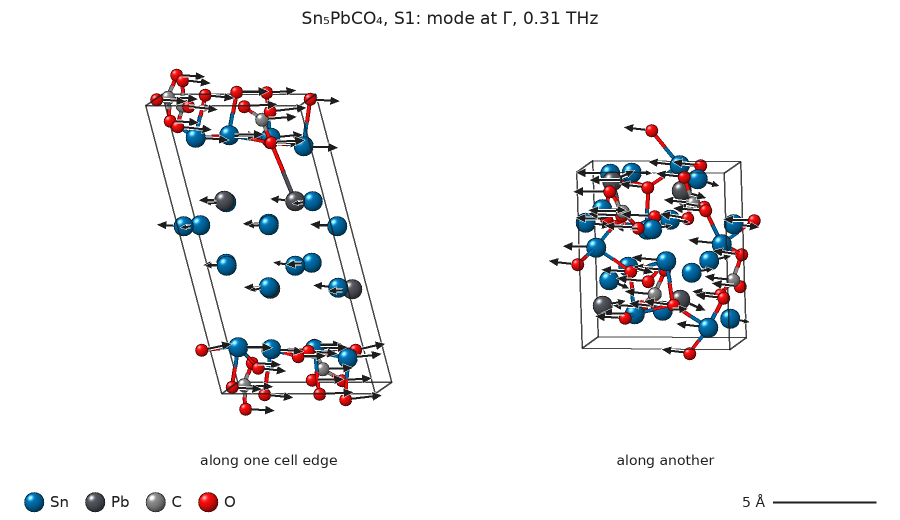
The lowest optical mode at Γ, in S1: 0.31 THz (10 cm⁻¹). By kinetic energy it is 67% Sn, 18% Pb and 13% O. The arrows give the atoms' displacements, much enlarged and seen along two edges of the cell. Those under 15% of the largest are left out.

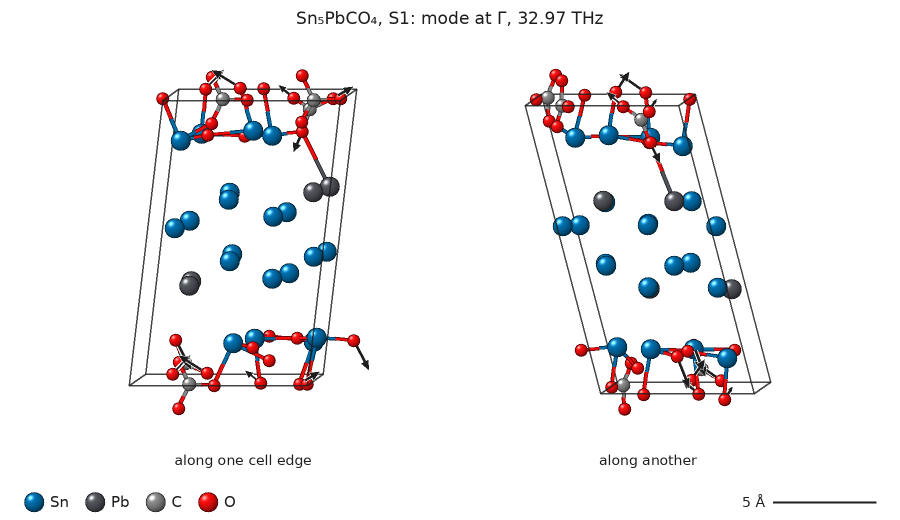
The mode at Γ in which O carries most of the motion, in S1: 32.97 THz (1100 cm⁻¹). By kinetic energy it is 99% O. The arrows give the atoms' displacements, much enlarged and seen along two edges of the cell. Those under 15% of the largest are left out.

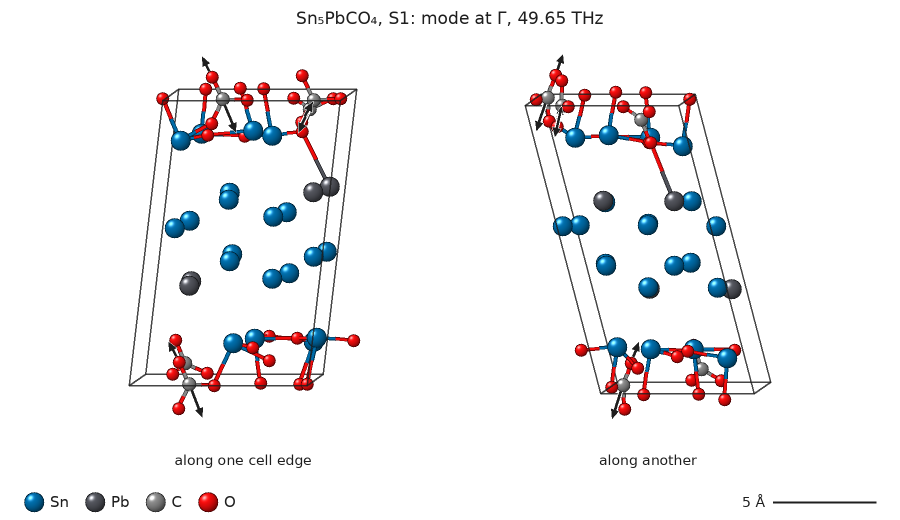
The highest mode at Γ, in S1: 49.65 THz (1656 cm⁻¹). By kinetic energy it is 68% C and 32% O. The arrows give the atoms' displacements, much enlarged and seen along two edges of the cell. Those under 15% of the largest are left out.

## S12, at +2.8 meV/atom

Harmonic phonons, in a supercell of 88 atoms: the mean frequency is 9.17 THz and the highest 49.87 THz.
This small supercell only interpolates most wave vectors, so imaginary modes in it are weak evidence of instability. They came out at q = (0.5, 0, 0), 0.68i THz (its cell is too large to follow); q = (0.5, 0, 0.5), 0.67i THz (its cell is too large to follow).
On the mesh, 0.2% of the modes came out below 0.3i THz. Imaginary modes count as real in what follows.
The zero-point energy is 56.9 meV/atom. The vibrational free energy is -9.5 meV/atom at 300 K and -323.2 at 900 K, with entropies of 4.37 and 7.31 k per atom.

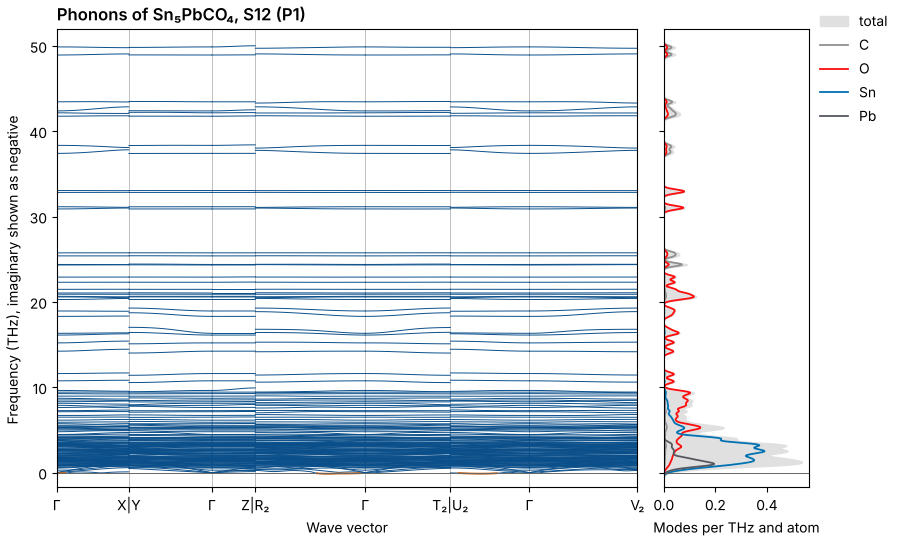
The phonon dispersion of S12, at +2.8 meV/atom, and its density of states by element, from finite displacements in a supercell of 704 atoms in the learned potential, with no splitting of longitudinal and transverse optical modes at Γ. A branch dips to 0.13i THz, but only where it is interpolated: at the wave vectors that the supercell holds, none is imaginary. The search's smaller supercell had given 0.68i THz at q = (0.5, 0, 0), which this one doesn't bear out. The top tenth of the frequency range, which ends near 50.0 THz, is 69% C and 31% O by kinetic energy, and the lowest 15% of the modes are 59% Sn and 35% Pb.

## S47, at +4.4 meV/atom

Harmonic phonons, in a supercell of 88 atoms: the mean frequency is 9.16 THz and the highest 49.22 THz.
This small supercell only interpolates most wave vectors, so imaginary modes in it are weak evidence of instability. They came out at q = (0.5, 0, 0.5), 0.93i THz (its cell is too large to follow); q = (0.5, 0, 0), 0.93i THz (its cell is too large to follow).
On the mesh, 0.2% of the modes came out below 0.3i THz. Imaginary modes count as real in what follows.
The zero-point energy is 56.8 meV/atom. The vibrational free energy is -8.9 meV/atom at 300 K and -321.5 at 900 K, with entropies of 4.35 and 7.29 k per atom.

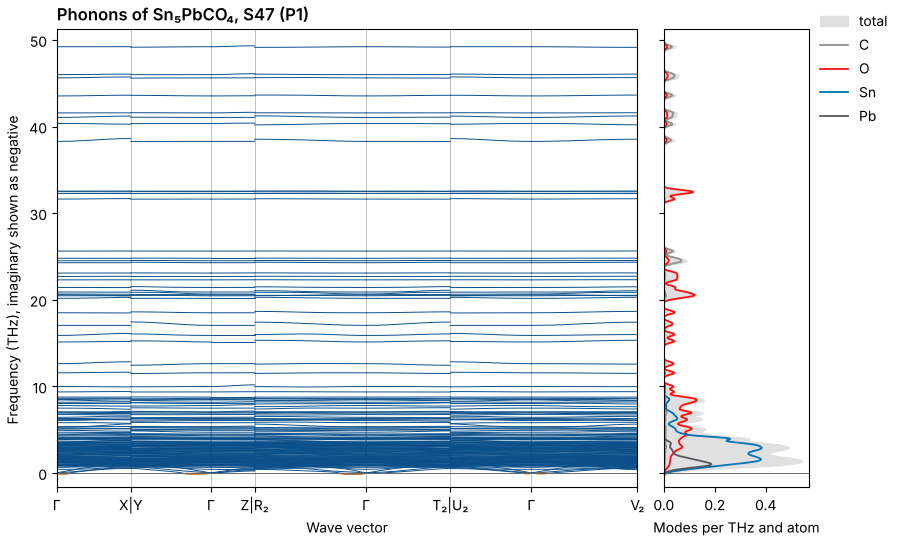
The phonon dispersion of S47, at +4.4 meV/atom, and its density of states by element, from finite displacements in a supercell of 352 atoms in the learned potential, with no splitting of longitudinal and transverse optical modes at Γ. No branch is imaginary by more than 0.1i THz. The search's smaller supercell had given 0.93i THz at q = (0.5, 0, 0.5), which this one doesn't bear out. The top tenth of the frequency range, which ends near 49.3 THz, is 72% C and 28% O by kinetic energy, and the lowest 15% of the modes are 59% Sn and 36% Pb.
